# Powder patterns and thermal motion: Fr3Pd5, polymorph S6

DFT here is VASP in r²SCAN+rVV10.

Fr3Pd5 is treated as an alloy, with no charges.

The potential here is PET-MAD (pet-mad-s v1.6.0), an open one that learned r²SCAN and covers these elements. It has no spin–orbit coupling, and no bar covers that. Fr is given a mass of 223.02, and the heat and damage of radioactive decay are left out.

A powder pattern is how a laboratory would recognise the phase. The lines' places follow from the cell by Bragg's law, λ = 2d sin θ, and their strengths from the structure factor F = Σ f·exp(−2π² g·U·g)·exp(2πi g·r), summed over the atoms. Here g is the reciprocal vector of length 1/d, r an atom's place, U its tensor of mean square displacements, and f its scattering strength. For X-rays f starts at the atomic number and falls with sin θ/λ, and for neutrons it's a fixed length, which doesn't grow with the atomic number. Both come from standard tables for neutral, natural atoms. The wavelength is set to λ = 1.5406 Å (copper Kα₁) throughout.

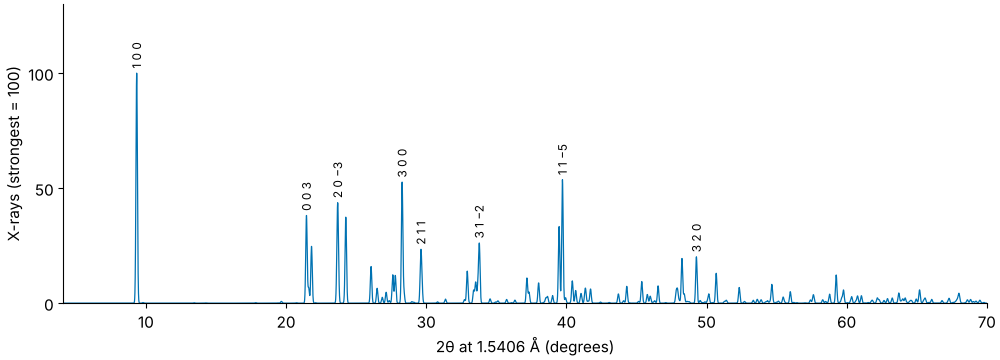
The calculated powder pattern of S6, for X-rays. Lines are given a full width of 0.12°, and some strong peaks are labelled, in the conventional cell of S6, by the reflection that adds the most at their top.

## Polymorph S6

DFT's static cell, in P2_1/m, has a = 9.891, b = 4.541 and c = 13.101 Å, with α = 90.0°, β = 110.6° and γ = 90.0°. The thermal strain comes from PET-MAD's phonons in twelve strained cells. To first order it is the elastic compliance times Σ E·γ/V, where E is a mode's energy with its zero-point part, γ its Grüneisen tensor and V the volume. At 300 K that gives 0.77%, 0.43% and −0.15% along a, b and c. The cell then has a = 9.969, b = 4.561 and c = 13.084 Å, with α = 90.0°, β = 108.4° and γ = 90.0°, which is 2.5% larger in volume. The fractional coordinates are left as DFT's.

### Thermal motion

An atom of mass m has U = Σ E·e·e*/(m·ω²), averaged over the mesh's wave vectors and summed over the branches, where E is a mode's energy with its zero-point part and e the atom's part of its eigenvector. These come from PET-MAD's harmonic phonons, on a mesh of 18×8×6. A finite mesh misses a little of the longest waves' motion. At 300 K the distinct sites have the following, in Å², with B = 8π²U for the mean.

| Element and Wyckoff letter | x | y | z | Least U | Middle | Greatest | Mean U | B |
| --- | --- | --- | --- | --- | --- | --- | --- | --- |
| Pd e | 0.0411 | 0.7503 | 0.5593 | 0.0071 | 0.0072 | 0.0183 | 0.0109 | 0.86 |
| Pd e | 0.0571 | 0.2503 | 0.8658 | 0.0067 | 0.0076 | 0.0194 | 0.0113 | 0.89 |
| Pd e | 0.9836 | 0.7503 | 0.7456 | 0.0069 | 0.0072 | 0.0193 | 0.0111 | 0.88 |
| Pd e | 0.9863 | 0.7500 | 0.3458 | 0.0063 | 0.0063 | 0.0378 | 0.0168 | 1.33 |
| Pd e | 0.0029 | 0.7501 | 0.9507 | 0.0062 | 0.0066 | 0.0311 | 0.0146 | 1.16 |
| Fr e | 0.2943 | 0.2508 | 0.5127 | 0.0126 | 0.0193 | 0.0220 | 0.0180 | 1.42 |
| Fr e | 0.2821 | 0.7512 | 0.1889 | 0.0128 | 0.0214 | 0.0243 | 0.0195 | 1.54 |
| Fr e | 0.3189 | 0.7495 | 0.8424 | 0.0153 | 0.0244 | 0.0316 | 0.0238 | 1.88 |

| T (K) | Mean U of Pd | Mean U of Fr |
| --- | --- | --- |
| 0 | 0.0017 | 0.0017 |
| 100 | 0.0046 | 0.0070 |
| 200 | 0.0087 | 0.0137 |
| 300 | 0.0129 | 0.0204 |
| 400 | 0.0172 | 0.0272 |
| 600 | 0.0257 | 0.0408 |
| 900 | 0.0385 | 0.0611 |

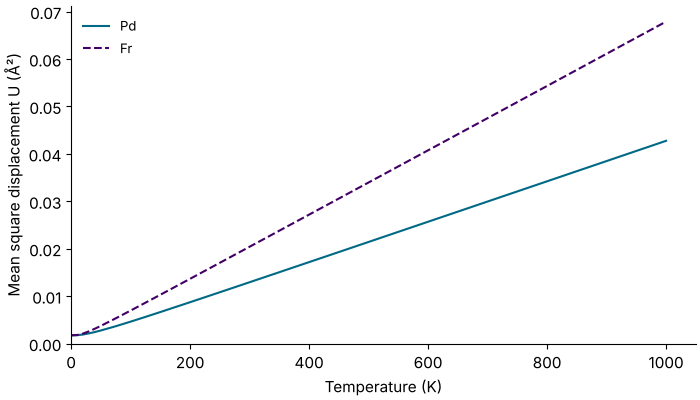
The harmonic mean square displacement along one direction in S6, averaged over directions and over each element's atoms. What remains at 0 K is zero-point motion.

### The strongest X-ray line, worked through

For 1 0 0, d = 9.4593 Å, so 2θ = 9.34° and sin θ/λ = 0.0529 per Å. Each element's sum is over its atoms in the calculated cell of 16, and holds their phases and thermal factors.

| Element | f (electrons) | Sum, real part | Imaginary part |
| --- | --- | --- | --- |
| Pd | 45.14 | 9.734 | 0.000 |
| Fr | 85.15 | −1.784 | 0.000 |

Adding f times each sum gives |F| = 287.5 electrons. The line's strength is |F|² times the number of equivalent reflections, 2, times the Lorentz and polarisation factor (1 + cos²2θ)/(sin²θ·cos θ) = 298.6.

### Lines

From 2θ = 3.1° to 70°, 102 distinct reflections reach 1% of the strongest for X-rays. Reflections that overlap are listed apart.

| h k l | d (Å) | 2θ (°) | Equivalents | X-ray F (electrons) | X-ray strength (strongest = 100) |
| --- | --- | --- | --- | --- | --- |
| 1 0 0 | 9.4593 | 9.34 | 2 | 287.5 | 100.0 |
| 0 0 3 | 4.1382 | 21.46 | 2 | 413.9 | 38.0 |
| 1 1 0 | 4.1081 | 21.61 | 4 | 121.9 | 6.5 |
| 1 1 −1 | 4.0705 | 21.82 | 4 | 239.9 | 24.7 |
| 2 0 −3 | 3.7574 | 23.66 | 2 | 378.6 | 26.0 |
| 1 1 1 | 3.7495 | 23.71 | 4 | 255.3 | 23.5 |
| 1 1 −2 | 3.6654 | 24.26 | 4 | 328.7 | 37.1 |
| 1 0 3 | 3.4159 | 26.07 | 2 | 328.1 | 15.9 |
| 2 1 −1 | 3.3612 | 26.50 | 4 | 150.4 | 6.5 |
| 3 0 −1 | 3.3161 | 26.86 | 2 | 135.2 | 2.5 |
| 2 1 0 | 3.2828 | 27.14 | 4 | 132.0 | 4.7 |
| 3 0 −2 | 3.2570 | 27.36 | 2 | 91.1 | 1.1 |
| 1 1 2 | 3.2277 | 27.61 | 4 | 216.8 | 12.3 |
| 2 1 −2 | 3.2073 | 27.79 | 4 | 215.9 | 12.0 |
| 3 0 0 | 3.1531 | 28.28 | 2 | 649.5 | 52.4 |
| 1 1 −3 | 3.1391 | 28.41 | 4 | 136.3 | 4.6 |
| 2 1 1 | 3.0145 | 29.61 | 4 | 292.1 | 19.2 |
| 3 0 −3 | 3.0072 | 29.68 | 2 | 290.9 | 9.5 |
| 3 0 1 | 2.8489 | 31.37 | 2 | 133.0 | 1.8 |
| 1 1 3 | 2.7337 | 32.73 | 4 | 92.0 | 1.5 |
| 2 0 3 | 2.7180 | 32.93 | 2 | 394.0 | 13.9 |
| 3 1 −1 | 2.6819 | 33.38 | 4 | 176.5 | 5.4 |
| 3 0 −4 | 2.6739 | 33.49 | 2 | 132.8 | 1.5 |
| 2 1 2 | 2.6700 | 33.54 | 4 | 217.1 | 8.1 |
| 1 1 −4 | 2.6583 | 33.69 | 4 | 209.4 | 7.5 |
| 3 1 −2 | 2.6505 | 33.79 | 4 | 384.4 | 25.0 |
| 3 1 0 | 2.5934 | 34.56 | 4 | 107.2 | 1.9 |
| 3 1 −3 | 2.5107 | 35.73 | 4 | 91.9 | 1.3 |
| 4 0 −1 | 2.4709 | 36.33 | 2 | 134.6 | 1.3 |
| 3 1 1 | 2.4160 | 37.18 | 4 | 281.4 | 10.9 |
| 4 0 −3 | 2.4065 | 37.34 | 2 | 262.8 | 4.7 |
| 4 0 0 | 2.3648 | 38.02 | 2 | 366.7 | 8.8 |
| 2 1 3 | 2.3345 | 38.53 | 4 | 131.2 | 2.2 |
| 1 1 4 | 2.3273 | 38.66 | 4 | 149.3 | 2.8 |
| 3 1 −4 | 2.3068 | 39.01 | 4 | 163.2 | 3.3 |
| 0 2 0 | 2.2805 | 39.48 | 2 | 743.4 | 33.3 |
| 1 1 −5 | 2.2674 | 39.72 | 4 | 672.1 | 53.7 |
| 4 0 −4 | 2.2554 | 39.94 | 2 | 200.7 | 2.4 |
| 2 1 −5 | 2.2296 | 40.42 | 4 | 290.4 | 9.6 |
| 1 2 0 | 2.2169 | 40.66 | 4 | 220.6 | 5.5 |
| 3 1 2 | 2.1983 | 41.02 | 4 | 145.4 | 2.3 |
| 3 0 3 | 2.1959 | 41.07 | 2 | 200.9 | 2.2 |
| 4 1 −2 | 2.1830 | 41.32 | 4 | 163.8 | 2.9 |
| 0 1 5 | 2.1805 | 41.37 | 4 | 202.5 | 4.4 |
| 2 0 −6 | 2.1630 | 41.73 | 2 | 339.9 | 6.1 |
| 0 0 6 | 2.0691 | 43.71 | 2 | 268.8 | 3.5 |
| 3 0 −6 | 2.0526 | 44.08 | 2 | 149.3 | 1.0 |
| 2 1 4 | 2.0426 | 44.31 | 4 | 280.3 | 7.3 |
| 0 2 3 | 1.9971 | 45.38 | 4 | 324.3 | 9.3 |
| 4 1 1 | 1.9805 | 45.78 | 4 | 207.0 | 3.7 |
| 5 0 −3 | 1.9721 | 45.98 | 2 | 266.1 | 3.0 |
| 2 2 −3 | 1.9496 | 46.54 | 4 | 300.3 | 7.5 |
| 1 0 6 | 1.9000 | 47.84 | 2 | 343.7 | 4.6 |
| 1 2 3 | 1.8964 | 47.93 | 4 | 264.4 | 5.4 |
| 5 0 0 | 1.8919 | 48.05 | 2 | 171.5 | 1.1 |
| 4 1 −5 | 1.8847 | 48.25 | 4 | 501.3 | 19.3 |
| 4 0 −6 | 1.8787 | 48.41 | 2 | 282.4 | 3.0 |
| 3 2 0 | 1.8477 | 49.28 | 4 | 524.8 | 20.1 |
| 4 1 2 | 1.8383 | 49.55 | 4 | 124.6 | 1.1 |
| 3 2 −3 | 1.8171 | 50.16 | 4 | 236.2 | 3.9 |
| 2 1 5 | 1.7995 | 50.69 | 4 | 435.2 | 13.0 |
| 3 1 4 | 1.7759 | 51.41 | 4 | 137.0 | 1.2 |
| 2 2 3 | 1.7468 | 52.33 | 4 | 319.7 | 6.5 |
| 1 1 −7 | 1.7164 | 53.33 | 4 | 143.2 | 1.3 |
| 2 0 6 | 1.7079 | 53.62 | 2 | 227.4 | 1.6 |
| 4 0 −7 | 1.6997 | 53.90 | 2 | 215.3 | 1.4 |
| 5 1 −5 | 1.6778 | 54.66 | 4 | 369.7 | 7.9 |
| 4 2 −3 | 1.6553 | 55.47 | 4 | 214.6 | 2.6 |
| 4 2 0 | 1.6414 | 55.98 | 4 | 302.1 | 5.0 |
| 4 2 −4 | 1.6036 | 57.42 | 4 | 164.6 | 1.4 |
| 2 1 6 | 1.5993 | 57.59 | 4 | 154.3 | 1.2 |
| 3 1 5 | 1.5980 | 57.64 | 4 | 235.5 | 2.8 |
| 3 2 3 | 1.5816 | 58.29 | 4 | 164.3 | 1.3 |
| 2 2 −6 | 1.5695 | 58.78 | 4 | 281.4 | 3.9 |
| 6 1 −2 | 1.5582 | 59.25 | 4 | 502.9 | 12.2 |
| 4 1 4 | 1.5489 | 59.65 | 4 | 216.5 | 2.2 |
| 5 0 3 | 1.5459 | 59.77 | 2 | 489.1 | 5.6 |
| 0 2 6 | 1.5322 | 60.36 | 4 | 220.7 | 2.2 |
| 3 0 6 | 1.5233 | 60.75 | 2 | 218.0 | 1.1 |
| 1 1 −8 | 1.5225 | 60.79 | 4 | 219.7 | 2.2 |
| 3 1 −8 | 1.5166 | 61.05 | 4 | 268.2 | 3.2 |
| 1 3 −1 | 1.4992 | 61.83 | 4 | 159.3 | 1.1 |
| 5 2 −3 | 1.4916 | 62.18 | 4 | 223.6 | 2.2 |
| 6 1 −5 | 1.4886 | 62.33 | 4 | 157.6 | 1.1 |
| 1 3 1 | 1.4813 | 62.67 | 4 | 166.1 | 1.2 |
| 1 3 −2 | 1.4761 | 62.91 | 4 | 215.0 | 1.9 |
| 0 1 8 | 1.4690 | 63.25 | 4 | 231.8 | 2.2 |
| 1 2 6 | 1.4595 | 63.71 | 4 | 289.7 | 3.4 |
| 4 1 −8 | 1.4587 | 63.75 | 4 | 172.3 | 1.2 |
| 2 0 −9 | 1.4533 | 64.01 | 2 | 265.2 | 1.4 |
| 4 2 −6 | 1.4501 | 64.17 | 4 | 237.2 | 2.3 |
| 2 1 7 | 1.4343 | 64.97 | 4 | 193.8 | 1.5 |
| 6 1 1 | 1.4297 | 65.20 | 4 | 380.7 | 5.6 |
| 2 3 1 | 1.4218 | 65.61 | 4 | 199.1 | 1.5 |
| 7 0 −4 | 1.4130 | 66.07 | 2 | 292.4 | 1.6 |
| 4 0 −9 | 1.3992 | 66.80 | 2 | 242.5 | 1.1 |
| 1 1 8 | 1.3900 | 67.31 | 4 | 228.1 | 1.9 |
| 3 3 −2 | 1.3776 | 67.99 | 4 | 264.9 | 2.5 |
| 5 1 −8 | 1.3768 | 68.04 | 4 | 239.5 | 2.0 |
| 2 2 6 | 1.3668 | 68.60 | 4 | 192.2 | 1.3 |
| 4 2 −7 | 1.3629 | 68.83 | 4 | 182.0 | 1.2 |
| 7 0 0 | 1.3513 | 69.51 | 2 | 268.3 | 1.2 |

## Limits

As a test, six supercells were drawn from the harmonic phonons' own distribution of displacements, with zero-point motion. This is the rms force that the harmonic constants miss in them, as a share of the whole, at the first of 100, 300 and 600 K where it passes 40%. A large share need not shift an element's mean frequency much.

| T (K) | All atoms of S6 | Pd | Fr |
| --- | --- | --- | --- |
| 300 | 29% | 26% | 50% |

Texture, absorption, anomalous scattering and diffuse scattering are left out. The peaks' angles have no error bar, since PET-MAD's relaxed structure is too far from DFT's for their lines to be compared. For these phonons DFT's structure of S6 was relaxed afresh in PET-MAD, which changed it by 7.5% in volume and up to 0.33 Å in an atom's place. Only the thermal motion and expansion come from the result, which can differ from the search's structure too. As relaxed in the potential, S6 has only the symmetry P1 within the tolerance used, so tensors' entries that DFT's P2_1/m forbids, and small differences between its equal sites, shouldn't be trusted. This potential isn't exactly invariant under rotation, so that need not be a real distortion. For Fr in S6 50% of the rms force isn't harmonic at 300 K, so that element's motion is rough from there. No neutron scattering length is tabulated for Fr in pymatgen, so there is no neutron pattern. The thermal strain of S6 has less symmetry than DFT's P2_1/m, and is averaged over that group. The part left out reaches 0.32% in one direction, against 3.23% for the whole strain, and would split some lines if it were real.
